# The electronic properties of each polymorph of K3RbV8Ag3AuO24

The nominal charges in K3RbV8Ag3AuO24 are K +1, Rb +1, V +5, Ag +1, Au +1 and O -2. A search with a learned interatomic potential found its low states, of which a few were chosen to stand for the rest. The states were relaxed in DFT (VASP 6.6.1, r²SCAN+rVV10, PAW, a cutoff of 600 eV, no spin-orbit coupling and no U), keeping their symmetry. They were picked by the potential's energies, as the lowest states of the close polymorphs and of some unlike ones, with samples of the orderings, so some low states are left out. The relaxations used a coarser k-mesh than the final energies and bands. A structure is given by its space group, its conventional cell in Å and degrees, and one atom of each site, with its Wyckoff position and fractional coordinates. Wave vectors and meshes refer to the primitive cell that was calculated, which isn't always the one printed. An atom's neighbours are those within 1.2 times the distance of its nearest, with each distance scaled by the two atoms' covalent radii, and any within the sum of those radii.

The states, with their space group (at a looser tolerance than in the listed structures), their energy in meV per atom above the lowest in DFT and in the learned potential, their volume in Å³/atom, and their r²SCAN+rVV10 gap in eV:
F1-1 (one ordering of polymorph F1), C2: 0.0, 0.0, 14.85, 2.00 (3.98 in the hybrid)
F1-2 (an ordering of polymorph F1), C2: +1.6, +1.6, 14.84, 2.00 (3.98 in the hybrid)
S34 (an ordered state), P1: +10.6, +5.0, 15.14, 2.04 (3.93 in the hybrid)
S43 (an ordered state), P1: +11.6, +5.5, 15.18, 2.11 (3.99 in the hybrid)
S69 (an ordered state of polymorph S34), P1: +11.7, +6.1, 15.24, 2.00 (3.91 in the hybrid)
S36 (an ordered state), P1: +12.1, +5.1, 15.50, 1.93 (3.91 in the hybrid)
S159 (an ordered state), Cm: +12.7, +9.1, 15.15, 1.86 (3.86 in the hybrid)
F3-1 (one ordering of polymorph F3), P1: +13.0, +3.5, 15.26, 1.53 (3.47 in the hybrid)
F2-1 (one ordering of polymorph F2), P1: +13.2, +2.9, 15.33, 1.35 (3.27 in the hybrid)
F1-13 (an ordering of polymorph F1), P1: +13.9, +10.0, 15.00, 2.01 (4.04 in the hybrid)
F2-5 (an ordered state), P1: +14.1, +4.9, 15.62, 1.52 (3.49 in the hybrid)
F3-4 (an ordering of polymorph F3), P1: +14.2, +4.5, 15.30, 1.65 (3.60 in the hybrid)
S51 (an ordered state), P1: +14.6, +5.7, 15.42, 1.48 (3.42 in the hybrid)
S46 (an ordered state), P1: +15.3, +5.6, 15.40, 1.86 (3.86 in the hybrid)
F2-6 (an ordering of polymorph F2), P1: +15.9, +5.3, 15.36, 1.28 (3.21 in the hybrid)
F3-7 (an ordering of polymorph F3), P1: +18.2, +6.8, 15.22, 1.57 (3.54 in the hybrid)
S982 (an ordered state), P1: +18.9, +19.2, 13.88, 1.90 (3.79 in the hybrid)
S731 (an ordered state), P1: +20.1, +16.3, 15.34, 1.79 (3.72 in the hybrid)
S751 (an ordered state), P1: +20.1, +16.5, 15.35, 1.77 (3.70 in the hybrid)
F2-36 (an ordering of polymorph F2), P1: +22.0, +11.7, 15.26, 1.38 (3.39 in the hybrid)
S722 (an ordered state), P1: +22.5, +16.2, 15.33, 2.04 (4.01 in the hybrid)
F3-56 (an ordering of polymorph F3), P1: +23.7, +13.0, 15.05, 1.71 (3.77 in the hybrid)
F2-112 (an ordering of polymorph F2), P1: +27.8, +18.6, 15.44, 1.51 (3.46 in the hybrid), not fully relaxed
S922 (an ordered state), P1: +32.9, +18.6, 15.15, 2.19 (4.21 in the hybrid)
F1-SQS (a special quasirandom structure of polymorph F1), P1: +40.6, +37.1, 15.40, 2.04 (3.82 in the hybrid)
F4-1 (one ordering of polymorph F4), P1: +42.8, +45.2, 13.48, 1.96 (3.71 in the hybrid)
F4-187 (an ordering of polymorph F4), P1: +49.9, +51.6, 13.76, 2.11 (3.91 in the hybrid)
The hybrid's share of exact exchange is 1/ε∞. For F2-1, F3-1, S34, F2-6, F3-7, S159, S722, S731, S751, S922, S982, F4-1, F4-187, F1-13, F2-36, F2-112, F3-56, F3-4, S69, S36, S43, S46, S51 and F2-5 it was taken from another low structure's ε∞. Any other ordering takes its framework's.

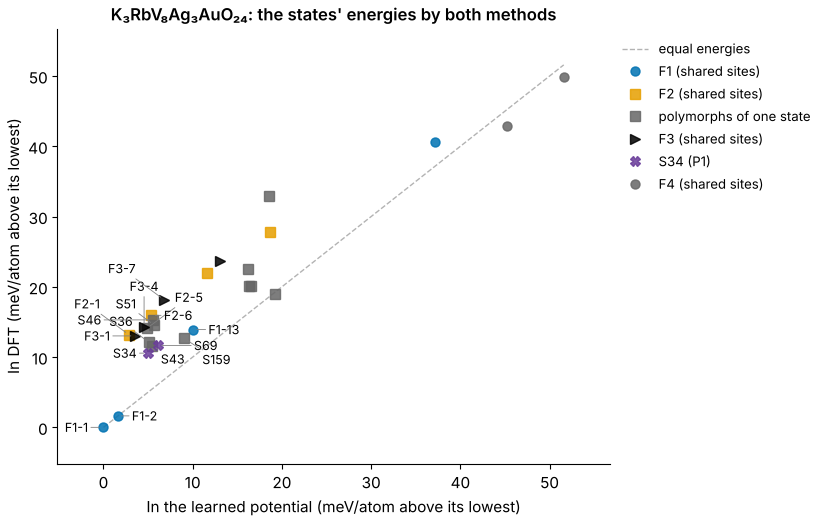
The static energies of the 27 states calculated in r²SCAN+rVV10 against the learned potential's, by polymorph. Both put F1-1 lowest. After a common shift the two differ by 4.4 meV/atom, as a root mean square.

## Each polymorph's properties

Each polymorph has its own properties, averaged over its own orderings and no others. An ordering's share is the potential's, for all the orderings that it stands for, times the Boltzmann factor of what DFT changes in the energy of its cell. Where one ordering's DFT energy is rough, its polymorph keeps the potential's shares, and DFT moves no weight. An error of 1 meV per atom in a large cell is several kT, so DFT's shares can fall on one ordering by chance, and the average under the potential's own shares follows in brackets. The spread is that over the orderings. The polymorphs' properties are for static structures, with no thermal expansion and no shift of the gap by vibrations.

Polymorph F1 at 100 K: F1-1 100%. That is 1.0 effective orderings, and DFT moved under 0.05% of the weight.
volume: 14.85 Å³/atom, spread 0.00 (14.85)
r²SCAN+rVV10 gap: 2.004 eV
r²SCAN+rVV10 direct gap: 2.006 eV
gap in the hybrid: 3.985 eV, spread 0.000 (3.985)
mean inverse hole mass: 0.16 per electron mass, spread 0.00 (0.16)
mean inverse electron mass: 0.10 per electron mass, spread 0.00 (0.10)
framework's ε∞: 4.21

Polymorph F1 at 200 K: F1-1 98%, F1-2 2.3%. That is 1.1 effective orderings, and DFT moved 0.2% of the weight.
volume: 14.85 Å³/atom, spread 0.00 (14.85)
r²SCAN+rVV10 gap: 2.003 eV, spread 0.000 (2.003)
r²SCAN+rVV10 direct gap: 2.006 eV, spread 0.000 (2.006)
gap in the hybrid: 3.984 eV, spread 0.001 (3.984)
mean inverse hole mass: 0.16 per electron mass, spread 0.00 (0.16)
mean inverse electron mass: 0.10 per electron mass, spread 0.00 (0.10)
framework's ε∞: 4.21

Polymorph F1 at 450 K: F1-1 78%, F1-2 22%. That is 1.5 effective orderings, and DFT moved 0.8% of the weight.
volume: 14.84 Å³/atom, spread 0.00 (14.84)
r²SCAN+rVV10 gap: 2.003 eV, spread 0.001 (2.003)
r²SCAN+rVV10 direct gap: 2.005 eV, spread 0.001 (2.005)
gap in the hybrid: 3.984 eV, spread 0.002 (3.984)
mean inverse hole mass: 0.17 per electron mass, spread 0.01 (0.17)
mean inverse electron mass: 0.11 per electron mass, spread 0.01 (0.11)
framework's ε∞: 4.21

Polymorph F1 at 600 K: F1-1 67%, F1-2 33%. That is 1.8 effective orderings, and DFT moved 1.1% of the weight.
volume: 14.84 Å³/atom, spread 0.00 (14.84)
r²SCAN+rVV10 gap: 2.003 eV, spread 0.001 (2.003)
r²SCAN+rVV10 direct gap: 2.005 eV, spread 0.001 (2.005)
gap in the hybrid: 3.983 eV, spread 0.002 (3.984)
mean inverse hole mass: 0.17 per electron mass, spread 0.01 (0.17)
mean inverse electron mass: 0.11 per electron mass, spread 0.01 (0.11)
framework's ε∞: 4.21

Polymorph F1 at 750 K: F1-1 59%, F1-2 40%. That is 1.9 effective orderings, and DFT moved 2.0% of the weight.
volume: 14.84 Å³/atom, spread 0.01 (14.85)
r²SCAN+rVV10 gap: 2.003 eV, spread 0.001 (2.003)
r²SCAN+rVV10 direct gap: 2.005 eV, spread 0.001 (2.005)
gap in the hybrid: 3.983 eV, spread 0.003 (3.984)
mean inverse hole mass: 0.17 per electron mass, spread 0.01 (0.17)
mean inverse electron mass: 0.11 per electron mass, spread 0.01 (0.11)
framework's ε∞: 4.21

Polymorph F1 at 900 K: F1-1 53%, F1-2 46%. That is 2.0 effective orderings, and DFT moved 5.0% of the weight.
volume: 14.84 Å³/atom, spread 0.01 (14.85)
r²SCAN+rVV10 gap: 2.003 eV, spread 0.001 (2.003)
r²SCAN+rVV10 direct gap: 2.005 eV, spread 0.001 (2.005)
gap in the hybrid: 3.983 eV, spread 0.005 (3.986)
mean inverse hole mass: 0.17 per electron mass, spread 0.01 (0.18)
mean inverse electron mass: 0.11 per electron mass, spread 0.01 (0.12)
framework's ε∞: 4.21

Polymorph F1 at 1050 K: F1-2 49%, F1-1 48%, F1-13 2.2%. That is 2.1 effective orderings, and DFT moved 9.0% of the weight.
volume: 14.85 Å³/atom, spread 0.02 (14.86)
r²SCAN+rVV10 gap: 2.003 eV, spread 0.002 (2.004)
r²SCAN+rVV10 direct gap: 2.005 eV, spread 0.002 (2.006)
gap in the hybrid: 3.984 eV, spread 0.008 (3.989)
mean inverse hole mass: 0.17 per electron mass, spread 0.01 (0.18)
mean inverse electron mass: 0.11 per electron mass, spread 0.02 (0.12)
framework's ε∞: 4.21

Polymorph F1 at 1200 K: F1-2 51%, F1-1 44%, F1-13 4.8%. That is 2.2 effective orderings, and DFT moved 14% of the weight.
volume: 14.85 Å³/atom, spread 0.03 (14.87)
r²SCAN+rVV10 gap: 2.003 eV, spread 0.002 (2.004)
r²SCAN+rVV10 direct gap: 2.005 eV, spread 0.002 (2.006)
gap in the hybrid: 3.985 eV, spread 0.012 (3.992)
mean inverse hole mass: 0.18 per electron mass, spread 0.02 (0.19)
mean inverse electron mass: 0.12 per electron mass, spread 0.03 (0.13)
framework's ε∞: 4.21

Polymorph F1 at 1500 K: F1-2 50%, F1-1 36%, F1-13 14%. That is 2.5 effective orderings, and DFT moved 21% of the weight.
volume: 14.86 Å³/atom, spread 0.05 (14.90)
r²SCAN+rVV10 gap: 2.004 eV, spread 0.004 (2.006)
r²SCAN+rVV10 direct gap: 2.006 eV, spread 0.003 (2.007)
gap in the hybrid: 3.990 eV, spread 0.019 (4.001)
mean inverse hole mass: 0.18 per electron mass, spread 0.03 (0.20)
mean inverse electron mass: 0.13 per electron mass, spread 0.04 (0.15)
framework's ε∞: 4.21, over 86% of the weight

Polymorph F1 at 1800 K: F1-2 45%, F1-1 28%, F1-13 27%. That is 2.8 effective orderings, and DFT moved 23% of the weight.
volume: 14.88 Å³/atom, spread 0.07 (14.92)
r²SCAN+rVV10 gap: 2.005 eV, spread 0.004 (2.007)
r²SCAN+rVV10 direct gap: 2.007 eV, spread 0.004 (2.009)
gap in the hybrid: 3.997 eV, spread 0.024 (4.010)
mean inverse hole mass: 0.19 per electron mass, spread 0.03 (0.21)
mean inverse electron mass: 0.14 per electron mass, spread 0.05 (0.17)
framework's ε∞: 4.21, over 73% of the weight

Polymorph S34 at 100 K, from its state S34 alone, its lowest in free energy:
volume: 15.14 Å³/atom
r²SCAN+rVV10 gap: 2.035 eV
r²SCAN+rVV10 direct gap: 2.048 eV
gap in the hybrid: 3.927 eV
mean inverse hole mass: 0.08 per electron mass
mean inverse electron mass: 0.14 per electron mass

Polymorph S34 at 200 K, from its state S34 alone, its lowest in free energy:
volume: 15.14 Å³/atom
r²SCAN+rVV10 gap: 2.035 eV
r²SCAN+rVV10 direct gap: 2.048 eV
gap in the hybrid: 3.927 eV
mean inverse hole mass: 0.08 per electron mass
mean inverse electron mass: 0.14 per electron mass

Polymorph S34 at 300 K, from its state S34 alone, its lowest in free energy:
volume: 15.14 Å³/atom
r²SCAN+rVV10 gap: 2.035 eV
r²SCAN+rVV10 direct gap: 2.048 eV
gap in the hybrid: 3.927 eV
mean inverse hole mass: 0.08 per electron mass
mean inverse electron mass: 0.14 per electron mass

Polymorph S34 at 450 K, from its state S69 alone, its lowest in free energy:
volume: 15.24 Å³/atom
r²SCAN+rVV10 gap: 2.005 eV
r²SCAN+rVV10 direct gap: 2.022 eV
gap in the hybrid: 3.913 eV
mean inverse hole mass: 0.08 per electron mass
mean inverse electron mass: 0.15 per electron mass

Polymorph S34 at 600 K, from its state S69 alone, its lowest in free energy:
volume: 15.24 Å³/atom
r²SCAN+rVV10 gap: 2.005 eV
r²SCAN+rVV10 direct gap: 2.022 eV
gap in the hybrid: 3.913 eV
mean inverse hole mass: 0.08 per electron mass
mean inverse electron mass: 0.15 per electron mass

Polymorph S34 at 750 K, from its state S69 alone, its lowest in free energy:
volume: 15.24 Å³/atom
r²SCAN+rVV10 gap: 2.005 eV
r²SCAN+rVV10 direct gap: 2.022 eV
gap in the hybrid: 3.913 eV
mean inverse hole mass: 0.08 per electron mass
mean inverse electron mass: 0.15 per electron mass

Polymorph S34 at 900 K, from its state S69 alone, its lowest in free energy:
volume: 15.24 Å³/atom
r²SCAN+rVV10 gap: 2.005 eV
r²SCAN+rVV10 direct gap: 2.022 eV
gap in the hybrid: 3.913 eV
mean inverse hole mass: 0.08 per electron mass
mean inverse electron mass: 0.15 per electron mass

Polymorph S34 at 1050 K, from its state S69 alone, its lowest in free energy:
volume: 15.24 Å³/atom
r²SCAN+rVV10 gap: 2.005 eV
r²SCAN+rVV10 direct gap: 2.022 eV
gap in the hybrid: 3.913 eV
mean inverse hole mass: 0.08 per electron mass
mean inverse electron mass: 0.15 per electron mass

Polymorph S34 at 1200 K, from its state S69 alone, its lowest in free energy:
volume: 15.24 Å³/atom
r²SCAN+rVV10 gap: 2.005 eV
r²SCAN+rVV10 direct gap: 2.022 eV
gap in the hybrid: 3.913 eV
mean inverse hole mass: 0.08 per electron mass
mean inverse electron mass: 0.15 per electron mass

Polymorph S34 at 1500 K, from its state S69 alone, its lowest in free energy:
volume: 15.24 Å³/atom
r²SCAN+rVV10 gap: 2.005 eV
r²SCAN+rVV10 direct gap: 2.022 eV
gap in the hybrid: 3.913 eV
mean inverse hole mass: 0.08 per electron mass
mean inverse electron mass: 0.15 per electron mass

Polymorph S34 at 1800 K, from its state S69 alone, its lowest in free energy:
volume: 15.24 Å³/atom
r²SCAN+rVV10 gap: 2.005 eV
r²SCAN+rVV10 direct gap: 2.022 eV
gap in the hybrid: 3.913 eV
mean inverse hole mass: 0.08 per electron mass
mean inverse electron mass: 0.15 per electron mass

Polymorph S43, which is taken as one ordered structure:
volume: 15.18 Å³/atom
r²SCAN+rVV10 gap: 2.114 eV
r²SCAN+rVV10 direct gap: 2.119 eV
gap in the hybrid: 3.991 eV
mean inverse hole mass: 0.15 per electron mass
mean inverse electron mass: 0.12 per electron mass

Polymorph S36, which is taken as one ordered structure:
volume: 15.50 Å³/atom
r²SCAN+rVV10 gap: 1.930 eV
r²SCAN+rVV10 direct gap: 1.932 eV
gap in the hybrid: 3.910 eV
mean inverse hole mass: 0.07 per electron mass
mean inverse electron mass: 0.07 per electron mass

Polymorph S159, which is taken as one ordered structure:
volume: 15.15 Å³/atom
r²SCAN+rVV10 gap: 1.858 eV
r²SCAN+rVV10 direct gap: 1.885 eV
gap in the hybrid: 3.860 eV
mean inverse hole mass: 0.15 per electron mass
mean inverse electron mass: 0.26 per electron mass

Polymorph F3 at 100 K: F3-1 99%, F3-4 1.1%. That is 1.0 effective orderings, and DFT moved 1.8% of the weight.
volume: 15.26 Å³/atom, spread 0.00 (15.26)
r²SCAN+rVV10 gap: 1.528 eV, spread 0.012 (1.531)
r²SCAN+rVV10 direct gap: 1.583 eV, spread 0.012 (1.586)
gap in the hybrid: 3.471 eV, spread 0.013 (3.474)
mean inverse hole mass: 0.21 per electron mass, spread 0.00 (0.21)
mean inverse electron mass: 0.07 per electron mass, spread 0.00 (0.07)

Polymorph F3 at 200 K: F3-1 87%, F3-4 13%. That is 1.3 effective orderings, and DFT moved 7.0% of the weight.
volume: 15.27 Å³/atom, spread 0.01 (15.27)
r²SCAN+rVV10 gap: 1.542 eV, spread 0.040 (1.551)
r²SCAN+rVV10 direct gap: 1.597 eV, spread 0.040 (1.606)
gap in the hybrid: 3.487 eV, spread 0.044 (3.496)
mean inverse hole mass: 0.22 per electron mass, spread 0.01 (0.22)
mean inverse electron mass: 0.07 per electron mass, spread 0.00 (0.07)

Polymorph F3 at 300 K: F3-1 74%, F3-4 26%. That is 1.6 effective orderings, and DFT moved 7.8% of the weight.
volume: 15.27 Å³/atom, spread 0.02 (15.28)
r²SCAN+rVV10 gap: 1.558 eV, spread 0.053 (1.567)
r²SCAN+rVV10 direct gap: 1.613 eV, spread 0.052 (1.622)
gap in the hybrid: 3.504 eV, spread 0.057 (3.514)
mean inverse hole mass: 0.22 per electron mass, spread 0.02 (0.22)
mean inverse electron mass: 0.07 per electron mass, spread 0.00 (0.07)

Polymorph F3 at 450 K: F3-1 61%, F3-4 38%. That is 1.9 effective orderings, and DFT moved 8.3% of the weight.
volume: 15.28 Å³/atom, spread 0.02 (15.28)
r²SCAN+rVV10 gap: 1.573 eV, spread 0.058 (1.580)
r²SCAN+rVV10 direct gap: 1.628 eV, spread 0.058 (1.636)
gap in the hybrid: 3.521 eV, spread 0.064 (3.529)
mean inverse hole mass: 0.23 per electron mass, spread 0.02 (0.23)
mean inverse electron mass: 0.07 per electron mass, spread 0.00 (0.07)

Polymorph F3 at 600 K: F3-1 52%, F3-4 44%, F3-7 3.6%. That is 2.1 effective orderings, and DFT moved 10% of the weight.
volume: 15.28 Å³/atom, spread 0.03 (15.27)
r²SCAN+rVV10 gap: 1.582 eV, spread 0.059 (1.586)
r²SCAN+rVV10 direct gap: 1.637 eV, spread 0.058 (1.643)
gap in the hybrid: 3.531 eV, spread 0.066 (3.538)
mean inverse hole mass: 0.23 per electron mass, spread 0.02 (0.23)
mean inverse electron mass: 0.07 per electron mass, spread 0.00 (0.07)

Polymorph F3 at 750 K: F3-1 45%, F3-4 45%, F3-7 7.7%, F3-56 1.5%. That is 2.4 effective orderings, and DFT moved 14% of the weight.
volume: 15.27 Å³/atom, spread 0.04 (15.27)
r²SCAN+rVV10 gap: 1.588 eV, spread 0.059 (1.591)
r²SCAN+rVV10 direct gap: 1.643 eV, spread 0.057 (1.648)
gap in the hybrid: 3.539 eV, spread 0.069 (3.546)
mean inverse hole mass: 0.23 per electron mass, spread 0.02 (0.24)
mean inverse electron mass: 0.07 per electron mass, spread 0.01 (0.06)

Polymorph F3 at 900 K: F3-4 44%, F3-1 40%, F3-7 12%, F3-56 3.7%. That is 2.7 effective orderings, and DFT moved 15% of the weight.
volume: 15.27 Å³/atom, spread 0.05 (15.26)
r²SCAN+rVV10 gap: 1.593 eV, spread 0.059 (1.595)
r²SCAN+rVV10 direct gap: 1.648 eV, spread 0.056 (1.652)
gap in the hybrid: 3.548 eV, spread 0.074 (3.554)
mean inverse hole mass: 0.23 per electron mass, spread 0.02 (0.24)
mean inverse electron mass: 0.06 per electron mass, spread 0.01 (0.06)

Polymorph F3 at 1050 K: F3-4 42%, F3-1 34%, F3-7 17%, F3-56 6.9%. That is 3.1 effective orderings, and DFT moved 15% of the weight.
volume: 15.26 Å³/atom, spread 0.06 (15.25)
r²SCAN+rVV10 gap: 1.598 eV, spread 0.060 (1.599)
r²SCAN+rVV10 direct gap: 1.652 eV, spread 0.054 (1.655)
gap in the hybrid: 3.557 eV, spread 0.081 (3.564)
mean inverse hole mass: 0.23 per electron mass, spread 0.02 (0.24)
mean inverse electron mass: 0.06 per electron mass, spread 0.01 (0.06)

Polymorph F3 at 1200 K: F3-4 39%, F3-1 30%, F3-7 20%, F3-56 11%. That is 3.4 effective orderings, and DFT moved 14% of the weight.
volume: 15.25 Å³/atom, spread 0.08 (15.23)
r²SCAN+rVV10 gap: 1.603 eV, spread 0.062 (1.604)
r²SCAN+rVV10 direct gap: 1.656 eV, spread 0.053 (1.659)
gap in the hybrid: 3.568 eV, spread 0.089 (3.574)
mean inverse hole mass: 0.23 per electron mass, spread 0.03 (0.24)
mean inverse electron mass: 0.06 per electron mass, spread 0.01 (0.06)

Polymorph F3 at 1500 K: F3-4 32%, F3-7 25%, F3-1 23%, F3-56 20%. That is 3.9 effective orderings, and DFT moved 12% of the weight.
volume: 15.22 Å³/atom, spread 0.09 (15.21)
r²SCAN+rVV10 gap: 1.613 eV, spread 0.064 (1.614)
r²SCAN+rVV10 direct gap: 1.664 eV, spread 0.051 (1.665)
gap in the hybrid: 3.590 eV, spread 0.102 (3.595)
mean inverse hole mass: 0.23 per electron mass, spread 0.03 (0.23)
mean inverse electron mass: 0.06 per electron mass, spread 0.01 (0.06)

Polymorph F3 at 1800 K: F3-56 29%, F3-4 27%, F3-7 27%, F3-1 18%. That is 3.9 effective orderings, and DFT moved 8.9% of the weight.
volume: 15.20 Å³/atom, spread 0.10 (15.19)
r²SCAN+rVV10 gap: 1.623 eV, spread 0.066 (1.624)
r²SCAN+rVV10 direct gap: 1.670 eV, spread 0.049 (1.671)
gap in the hybrid: 3.610 eV, spread 0.111 (3.614)
mean inverse hole mass: 0.23 per electron mass, spread 0.03 (0.23)
mean inverse electron mass: 0.05 per electron mass, spread 0.02 (0.05)

Polymorph F2 at 100 K: F2-1 100%. That is 1.0 effective orderings, and the weights are the potential's.
volume: 15.33 Å³/atom
r²SCAN+rVV10 gap: 1.347 eV, spread 0.000 (1.347)
r²SCAN+rVV10 direct gap: 1.369 eV
gap in the hybrid: 3.271 eV, spread 0.000 (3.271)
mean inverse hole mass: 0.21 per electron mass, spread 0.00 (0.21)
mean inverse electron mass: 0.06 per electron mass

Polymorph F2 at 200 K: F2-1 100%. That is 1.0 effective orderings, and DFT moved 0.1% of the weight.
volume: 15.33 Å³/atom, spread 0.00 (15.33)
r²SCAN+rVV10 gap: 1.347 eV, spread 0.002 (1.347)
r²SCAN+rVV10 direct gap: 1.369 eV, spread 0.001 (1.369)
gap in the hybrid: 3.271 eV, spread 0.002 (3.271)
mean inverse hole mass: 0.21 per electron mass, spread 0.00 (0.21)
mean inverse electron mass: 0.06 per electron mass, spread 0.00 (0.06)

Polymorph F2 at 300 K: F2-1 99%. That is 1.0 effective orderings, and DFT moved 0.5% of the weight.
volume: 15.33 Å³/atom, spread 0.00 (15.33)
r²SCAN+rVV10 gap: 1.346 eV, spread 0.006 (1.346)
r²SCAN+rVV10 direct gap: 1.369 eV, spread 0.003 (1.369)
gap in the hybrid: 3.270 eV, spread 0.005 (3.270)
mean inverse hole mass: 0.21 per electron mass, spread 0.01 (0.21)
mean inverse electron mass: 0.06 per electron mass, spread 0.00 (0.06)

Polymorph F2 at 450 K: F2-1 96%, F2-6 4.2%. That is 1.1 effective orderings, and DFT moved 1.5% of the weight.
volume: 15.33 Å³/atom, spread 0.01 (15.33)
r²SCAN+rVV10 gap: 1.344 eV, spread 0.013 (1.343)
r²SCAN+rVV10 direct gap: 1.368 eV, spread 0.008 (1.367)
gap in the hybrid: 3.268 eV, spread 0.012 (3.268)
mean inverse hole mass: 0.21 per electron mass, spread 0.02 (0.21)
mean inverse electron mass: 0.06 per electron mass, spread 0.00 (0.06)

Polymorph F2 at 600 K: F2-1 90%, F2-6 9.3%. That is 1.2 effective orderings, and DFT moved 2.2% of the weight.
volume: 15.33 Å³/atom, spread 0.01 (15.33)
r²SCAN+rVV10 gap: 1.341 eV, spread 0.019 (1.340)
r²SCAN+rVV10 direct gap: 1.367 eV, spread 0.013 (1.366)
gap in the hybrid: 3.267 eV, spread 0.021 (3.265)
mean inverse hole mass: 0.21 per electron mass, spread 0.04 (0.21)
mean inverse electron mass: 0.07 per electron mass, spread 0.01 (0.07)

Polymorph F2 at 750 K: F2-1 82%, F2-6 14%, F2-36 3.0%. That is 1.4 effective orderings, and DFT moved 2.5% of the weight.
volume: 15.33 Å³/atom, spread 0.02 (15.33)
r²SCAN+rVV10 gap: 1.340 eV, spread 0.025 (1.338)
r²SCAN+rVV10 direct gap: 1.367 eV, spread 0.021 (1.365)
gap in the hybrid: 3.267 eV, spread 0.031 (3.265)
mean inverse hole mass: 0.21 per electron mass, spread 0.06 (0.21)
mean inverse electron mass: 0.07 per electron mass, spread 0.01 (0.07)

Polymorph F2 at 900 K: F2-1 74%, F2-6 18%, F2-36 6.5%, F2-112 1.2%. That is 1.7 effective orderings, and DFT moved 2.5% of the weight.
volume: 15.33 Å³/atom, spread 0.02 (15.33)
r²SCAN+rVV10 gap: 1.340 eV, spread 0.033 (1.337)
r²SCAN+rVV10 direct gap: 1.369 eV, spread 0.032 (1.367)
gap in the hybrid: 3.270 eV, spread 0.044 (3.268)
mean inverse hole mass: 0.22 per electron mass, spread 0.09 (0.22)
mean inverse electron mass: 0.07 per electron mass, spread 0.01 (0.07)

Polymorph F2 at 1050 K: F2-1 65%, F2-6 21%, F2-36 11%, F2-112 3.1%. That is 2.1 effective orderings, and DFT moved 2.6% of the weight.
volume: 15.33 Å³/atom, spread 0.03 (15.33)
r²SCAN+rVV10 gap: 1.343 eV, spread 0.043 (1.339)
r²SCAN+rVV10 direct gap: 1.374 eV, spread 0.046 (1.371)
gap in the hybrid: 3.277 eV, spread 0.057 (3.274)
mean inverse hole mass: 0.23 per electron mass, spread 0.11 (0.23)
mean inverse electron mass: 0.07 per electron mass, spread 0.01 (0.07)

Polymorph F2 at 1200 K: F2-1 57%, F2-6 22%, F2-36 15%, F2-112 6.0%. That is 2.5 effective orderings, and DFT moved 2.7% of the weight.
volume: 15.33 Å³/atom, spread 0.04 (15.33)
r²SCAN+rVV10 gap: 1.349 eV, spread 0.052 (1.344)
r²SCAN+rVV10 direct gap: 1.383 eV, spread 0.060 (1.377)
gap in the hybrid: 3.287 eV, spread 0.069 (3.282)
mean inverse hole mass: 0.24 per electron mass, spread 0.13 (0.24)
mean inverse electron mass: 0.07 per electron mass, spread 0.01 (0.07)

Polymorph F2 at 1500 K: F2-1 42%, F2-36 22%, F2-6 21%, F2-112 14%. That is 3.4 effective orderings, and DFT moved 3.9% of the weight.
volume: 15.33 Å³/atom, spread 0.05 (15.33)
r²SCAN+rVV10 gap: 1.365 eV, spread 0.069 (1.358)
r²SCAN+rVV10 direct gap: 1.405 eV, spread 0.083 (1.395)
gap in the hybrid: 3.312 eV, spread 0.085 (3.304)
mean inverse hole mass: 0.26 per electron mass, spread 0.15 (0.27)
mean inverse electron mass: 0.08 per electron mass, spread 0.02 (0.07)

Polymorph F2 at 1800 K: F2-1 31%, F2-36 26%, F2-112 23%, F2-6 19%. That is 3.9 effective orderings, and DFT moved 5.1% of the weight.
volume: 15.34 Å³/atom, spread 0.06 (15.34)
r²SCAN+rVV10 gap: 1.384 eV, spread 0.079 (1.374)
r²SCAN+rVV10 direct gap: 1.428 eV, spread 0.097 (1.417)
gap in the hybrid: 3.336 eV, spread 0.093 (3.326)
mean inverse hole mass: 0.27 per electron mass, spread 0.16 (0.28)
mean inverse electron mass: 0.08 per electron mass, spread 0.02 (0.08)

Polymorph F2-5, which is taken as one ordered structure:
volume: 15.62 Å³/atom
r²SCAN+rVV10 gap: 1.520 eV
r²SCAN+rVV10 direct gap: 1.777 eV
gap in the hybrid: 3.495 eV
mean inverse hole mass: 0.32 per electron mass
mean inverse electron mass: 0.13 per electron mass

Polymorph S51, which is taken as one ordered structure:
volume: 15.42 Å³/atom
r²SCAN+rVV10 gap: 1.480 eV
r²SCAN+rVV10 direct gap: 1.644 eV
gap in the hybrid: 3.420 eV
mean inverse hole mass: 0.26 per electron mass
mean inverse electron mass: 0.10 per electron mass

Polymorph S46, which is taken as one ordered structure:
volume: 15.40 Å³/atom
r²SCAN+rVV10 gap: 1.860 eV
r²SCAN+rVV10 direct gap: 1.860 eV
gap in the hybrid: 3.856 eV
mean inverse hole mass: 0.20 per electron mass
mean inverse electron mass: 0.08 per electron mass

Polymorph S982, which is taken as one ordered structure:
volume: 13.88 Å³/atom
r²SCAN+rVV10 gap: 1.902 eV
r²SCAN+rVV10 direct gap: 1.964 eV
gap in the hybrid: 3.792 eV
mean inverse hole mass: 0.34 per electron mass
mean inverse electron mass: 0.06 per electron mass

Polymorph S731, which is taken as one ordered structure:
volume: 15.34 Å³/atom
r²SCAN+rVV10 gap: 1.794 eV
r²SCAN+rVV10 direct gap: 1.810 eV
gap in the hybrid: 3.716 eV
mean inverse hole mass: 0.13 per electron mass
mean inverse electron mass: 0.14 per electron mass

Polymorph S751, which is taken as one ordered structure:
volume: 15.35 Å³/atom
r²SCAN+rVV10 gap: 1.775 eV
r²SCAN+rVV10 direct gap: 1.797 eV
gap in the hybrid: 3.701 eV
mean inverse hole mass: 0.12 per electron mass
mean inverse electron mass: 0.16 per electron mass

Polymorph S722, which is taken as one ordered structure:
volume: 15.33 Å³/atom
r²SCAN+rVV10 gap: 2.037 eV
r²SCAN+rVV10 direct gap: 2.067 eV
gap in the hybrid: 4.012 eV
mean inverse hole mass: 0.10 per electron mass
mean inverse electron mass: 0.19 per electron mass

Polymorph S922, which is taken as one ordered structure:
volume: 15.15 Å³/atom
r²SCAN+rVV10 gap: 2.192 eV
r²SCAN+rVV10 direct gap: 2.211 eV
gap in the hybrid: 4.207 eV
mean inverse hole mass: 0.38 per electron mass
mean inverse electron mass: 0.14 per electron mass

Polymorph F4 at 100 K: F4-1 100%. That is 1.0 effective orderings, and the weights are the potential's.
volume: 13.48 Å³/atom, spread 0.00 (13.48)
r²SCAN+rVV10 gap: 1.956 eV
r²SCAN+rVV10 direct gap: 1.958 eV
gap in the hybrid: 3.712 eV, spread 0.000 (3.712)
mean inverse hole mass: 0.11 per electron mass
mean inverse electron mass: 0.65 per electron mass, spread 0.00 (0.65)

Polymorph F4 at 200 K: F4-1 100%. That is 1.0 effective orderings, and DFT moved 0.5% of the weight.
volume: 13.48 Å³/atom, spread 0.01 (13.49)
r²SCAN+rVV10 gap: 1.956 eV, spread 0.006 (1.957)
r²SCAN+rVV10 direct gap: 1.958 eV, spread 0.005 (1.959)
gap in the hybrid: 3.713 eV, spread 0.007 (3.714)
mean inverse hole mass: 0.11 per electron mass, spread 0.00 (0.11)
mean inverse electron mass: 0.65 per electron mass, spread 0.02 (0.65)

Polymorph F4 at 300 K: F4-1 96%, F4-187 3.8%. That is 1.1 effective orderings, and DFT moved 6.6% of the weight.
volume: 13.49 Å³/atom, spread 0.05 (13.51)
r²SCAN+rVV10 gap: 1.962 eV, spread 0.029 (1.972)
r²SCAN+rVV10 direct gap: 1.964 eV, spread 0.029 (1.973)
gap in the hybrid: 3.720 eV, spread 0.039 (3.733)
mean inverse hole mass: 0.11 per electron mass, spread 0.01 (0.12)
mean inverse electron mass: 0.64 per electron mass, spread 0.09 (0.61)

Polymorph F4 at 450 K: F4-1 76%, F4-187 24%. That is 1.6 effective orderings, and DFT moved 15% of the weight.
volume: 13.55 Å³/atom, spread 0.12 (13.59)
r²SCAN+rVV10 gap: 1.991 eV, spread 0.063 (2.014)
r²SCAN+rVV10 direct gap: 1.993 eV, spread 0.063 (2.015)
gap in the hybrid: 3.760 eV, spread 0.085 (3.790)
mean inverse hole mass: 0.12 per electron mass, spread 0.02 (0.13)
mean inverse electron mass: 0.55 per electron mass, spread 0.19 (0.48)

Polymorph F4 at 600 K: F4-1 56%, F4-187 44%. That is 2.0 effective orderings, and DFT moved 13% of the weight.
volume: 13.61 Å³/atom, spread 0.14 (13.65)
r²SCAN+rVV10 gap: 2.022 eV, spread 0.074 (2.042)
r²SCAN+rVV10 direct gap: 2.024 eV, spread 0.074 (2.043)
gap in the hybrid: 3.802 eV, spread 0.100 (3.829)
mean inverse hole mass: 0.13 per electron mass, spread 0.02 (0.14)
mean inverse electron mass: 0.46 per electron mass, spread 0.22 (0.40)

Polymorph F4 at 750 K: F4-187 59%, F4-1 41%. That is 1.9 effective orderings, and DFT moved 10% of the weight.
volume: 13.65 Å³/atom, spread 0.14 (13.68)
r²SCAN+rVV10 gap: 2.044 eV, spread 0.073 (2.058)
r²SCAN+rVV10 direct gap: 2.045 eV, spread 0.073 (2.060)
gap in the hybrid: 3.831 eV, spread 0.099 (3.850)
mean inverse hole mass: 0.14 per electron mass, spread 0.02 (0.14)
mean inverse electron mass: 0.39 per electron mass, spread 0.22 (0.35)

Polymorph F4 at 900 K: F4-187 68%, F4-1 32%. That is 1.8 effective orderings, and DFT moved 7.2% of the weight.
volume: 13.67 Å³/atom, spread 0.13 (13.69)
r²SCAN+rVV10 gap: 2.058 eV, spread 0.070 (2.069)
r²SCAN+rVV10 direct gap: 2.059 eV, spread 0.069 (2.070)
gap in the hybrid: 3.849 eV, spread 0.094 (3.864)
mean inverse hole mass: 0.14 per electron mass, spread 0.02 (0.14)
mean inverse electron mass: 0.35 per electron mass, spread 0.21 (0.32)

Polymorph F4 at 1050 K: F4-187 74%, F4-1 26%. That is 1.6 effective orderings, and DFT moved 5.4% of the weight.
volume: 13.69 Å³/atom, spread 0.12 (13.71)
r²SCAN+rVV10 gap: 2.067 eV, spread 0.065 (2.075)
r²SCAN+rVV10 direct gap: 2.068 eV, spread 0.065 (2.076)
gap in the hybrid: 3.862 eV, spread 0.088 (3.873)
mean inverse hole mass: 0.14 per electron mass, spread 0.02 (0.15)
mean inverse electron mass: 0.32 per electron mass, spread 0.19 (0.30)

Polymorph F4 at 1200 K: F4-187 79%, F4-1 21%. That is 1.5 effective orderings, and DFT moved 4.1% of the weight.
volume: 13.70 Å³/atom, spread 0.11 (13.72)
r²SCAN+rVV10 gap: 2.074 eV, spread 0.061 (2.080)
r²SCAN+rVV10 direct gap: 2.075 eV, spread 0.060 (2.081)
gap in the hybrid: 3.871 eV, spread 0.082 (3.879)
mean inverse hole mass: 0.14 per electron mass, spread 0.02 (0.15)
mean inverse electron mass: 0.30 per electron mass, spread 0.18 (0.28)

Polymorph F4 at 1500 K: F4-187 84%, F4-1 16%. That is 1.4 effective orderings, and DFT moved 2.6% of the weight.
volume: 13.72 Å³/atom, spread 0.10 (13.73)
r²SCAN+rVV10 gap: 2.082 eV, spread 0.054 (2.086)
r²SCAN+rVV10 direct gap: 2.083 eV, spread 0.054 (2.087)
gap in the hybrid: 3.882 eV, spread 0.073 (3.887)
mean inverse hole mass: 0.15 per electron mass, spread 0.02 (0.15)
mean inverse electron mass: 0.28 per electron mass, spread 0.16 (0.27)

Polymorph F4 at 1800 K: F4-187 88%, F4-1 12%. That is 1.3 effective orderings, and DFT moved 1.8% of the weight.
volume: 13.73 Å³/atom, spread 0.09 (13.73)
r²SCAN+rVV10 gap: 2.087 eV, spread 0.049 (2.090)
r²SCAN+rVV10 direct gap: 2.088 eV, spread 0.049 (2.091)
gap in the hybrid: 3.889 eV, spread 0.066 (3.892)
mean inverse hole mass: 0.15 per electron mass, spread 0.01 (0.15)
mean inverse electron mass: 0.26 per electron mass, spread 0.15 (0.25)

The average r²SCAN+rVV10 gap of polymorph F1 at 300 K, as each ordering's share times its value:
F1-1: 0.9100 × 2.004 = 1.8233
F1-2: 0.0900 × 2.001 = 0.1800
The sum is 2.0033 over shares of 1.0000, which gives 2.003 eV.

The average r²SCAN+rVV10 gap of polymorph F1 at 900 K, as each ordering's share times its value:
F1-1: 0.5326 × 2.004 = 1.0671
F1-2: 0.4592 × 2.001 = 0.9190
F1-13: 0.0083 × 2.012 = 0.0166
The sum is 2.0028 over shares of 1.0001, which gives 2.003 eV.

The average r²SCAN+rVV10 gap of polymorph F2 at 300 K, as each ordering's share times its value:
F2-1: 0.9915 × 1.347 = 1.3355
F2-6: 0.0085 × 1.285 = 0.0109
The sum is 1.3463 over shares of 1.0000, which gives 1.346 eV.

The average r²SCAN+rVV10 gap of polymorph F2 at 900 K, as each ordering's share times its value:
F2-1: 0.7402 × 1.347 = 0.9970
F2-6: 0.1827 × 1.285 = 0.2347
F2-36: 0.0646 × 1.384 = 0.0894
F2-112: 0.0125 × 1.514 = 0.0189
The sum is 1.3399 over shares of 1.0000, which gives 1.340 eV.

The average r²SCAN+rVV10 gap of polymorph F3 at 300 K, as each ordering's share times its value:
F3-1: 0.7388 × 1.527 = 1.1282
F3-4: 0.2605 × 1.647 = 0.4290
F3-7: 0.0006 × 1.574 = 0.0010
The sum is 1.5582 over shares of 0.9999, which gives 1.558 eV.

The average r²SCAN+rVV10 gap of polymorph F3 at 900 K, as each ordering's share times its value:
F3-4: 0.4438 × 1.647 = 0.7309
F3-1: 0.3953 × 1.527 = 0.6037
F3-7: 0.1238 × 1.574 = 0.1949
F3-56: 0.0371 × 1.706 = 0.0633
The sum is 1.5928 over shares of 1.0000, which gives 1.593 eV.

The average r²SCAN+rVV10 gap of polymorph F4 at 300 K, as each ordering's share times its value:
F4-1: 0.9615 × 1.956 = 1.8807
F4-187: 0.0385 × 2.105 = 0.0810
The sum is 1.9617 over shares of 1.0000, which gives 1.962 eV.

The average r²SCAN+rVV10 gap of polymorph F4 at 900 K, as each ordering's share times its value:
F4-187: 0.6821 × 2.105 = 1.4360
F4-1: 0.3179 × 1.956 = 0.6218
The sum is 2.0578 over shares of 1.0000, which gives 2.058 eV.

The mean density of states of polymorph F1 at 300 K, per eV and atom, every 0.2 eV from -8 eV, with each ordering's valence top or Fermi level at 0:
0.00 0.00 0.00 0.00 0.00 0.00 0.00 0.00 0.00 0.09 0.15 0.01 0.13 1.13 0.89 0.73 1.08 1.10 0.95 1.12 1.15 1.03 0.89 0.90 0.79 0.78 0.87 0.94 0.83 0.95 0.96 0.82 0.25 0.71 1.12 0.83 0.30 0.18 0.47 0.56 0.29 0.01 0.00 0.00 0.00 0.00 0.00 0.00 0.00 0.02 0.34 0.63 0.52 0.54 0.61 0.90 0.51 0.31 0.58 0.59 0.43 0.38 0.41 0.57 0.62 1.01 1.01 0.27 0.07 0.07 0.13

The mean density of states of polymorph F1 at 900 K, per eV and atom, every 0.2 eV from -8 eV, with each ordering's valence top or Fermi level at 0:
0.00 0.00 0.00 0.00 0.00 0.00 0.00 0.00 0.00 0.12 0.12 0.00 0.14 1.13 0.90 0.74 1.08 1.09 0.95 1.12 1.15 1.02 0.89 0.90 0.79 0.78 0.89 0.94 0.81 0.94 0.96 0.81 0.26 0.73 1.09 0.82 0.31 0.20 0.48 0.55 0.28 0.01 0.00 0.00 0.00 0.00 0.00 0.00 0.00 0.02 0.35 0.63 0.53 0.53 0.61 0.90 0.50 0.32 0.58 0.59 0.43 0.38 0.41 0.57 0.62 1.02 1.01 0.27 0.08 0.07 0.12

The mean density of states of polymorph F2 at 300 K, per eV and atom, every 0.2 eV from -8 eV, with each ordering's valence top or Fermi level at 0:
0.00 0.00 0.00 0.00 0.00 0.08 0.22 0.19 0.22 0.30 0.33 0.59 0.56 0.55 0.62 0.81 0.86 0.75 0.89 1.04 1.00 0.92 0.74 0.87 1.05 1.03 0.89 0.88 1.00 0.91 0.98 1.07 0.88 0.67 0.62 0.51 0.33 0.14 0.03 0.28 0.19 0.01 0.00 0.00 0.00 0.00 0.04 0.26 0.22 0.21 0.53 0.53 0.55 0.62 0.70 0.70 0.46 0.44 0.60 0.62 0.34 0.43 0.56 0.64 0.54 0.53 0.47 0.38 0.24

The mean density of states of polymorph F2 at 900 K, per eV and atom, every 0.2 eV from -8 eV, with each ordering's valence top or Fermi level at 0:
0.00 0.00 0.00 0.00 0.00 0.10 0.21 0.18 0.21 0.31 0.34 0.59 0.55 0.53 0.62 0.81 0.84 0.75 0.88 1.02 1.00 0.92 0.76 0.88 1.05 1.03 0.89 0.86 0.98 0.92 0.97 1.05 0.88 0.71 0.64 0.49 0.33 0.16 0.05 0.27 0.18 0.01 0.00 0.00 0.00 0.00 0.05 0.26 0.21 0.22 0.52 0.52 0.55 0.63 0.69 0.70 0.48 0.45 0.59 0.60 0.36 0.44 0.55 0.62 0.53 0.52 0.48 0.38 0.26

The mean density of states of polymorph F3 at 300 K, per eV and atom, every 0.2 eV from -8 eV, with each ordering's valence top or Fermi level at 0:
0.00 0.00 0.00 0.00 0.00 0.00 0.09 0.23 0.18 0.34 0.22 0.36 0.56 0.61 0.58 0.72 0.77 0.88 0.91 1.00 0.97 0.94 0.86 0.78 0.88 0.97 0.96 0.93 0.86 0.87 0.84 0.93 1.06 0.84 0.71 0.61 0.49 0.40 0.20 0.29 0.14 0.01 0.00 0.00 0.00 0.00 0.00 0.04 0.19 0.25 0.46 0.48 0.55 0.58 0.65 0.65 0.58 0.58 0.52 0.55 0.51 0.40 0.49 0.54 0.58 0.65 0.46 0.35 0.26 0.28

The mean density of states of polymorph F3 at 900 K, per eV and atom, every 0.2 eV from -8 eV, with each ordering's valence top or Fermi level at 0:
0.00 0.00 0.00 0.00 0.00 0.00 0.06 0.22 0.21 0.32 0.25 0.32 0.53 0.61 0.63 0.69 0.75 0.88 0.93 0.99 0.96 0.93 0.88 0.77 0.86 0.98 0.96 0.93 0.87 0.88 0.86 0.93 1.04 0.87 0.76 0.62 0.48 0.39 0.21 0.29 0.14 0.01 0.00 0.00 0.00 0.00 0.00 0.03 0.18 0.24 0.47 0.46 0.55 0.58 0.68 0.64 0.57 0.59 0.51 0.58 0.49 0.40 0.50 0.52 0.57 0.66 0.49 0.33 0.30 0.27

The mean density of states of polymorph F4 at 300 K, per eV and atom, every 0.2 eV from -8 eV, with each ordering's valence top or Fermi level at 0:
0.00 0.00 0.00 0.00 0.00 0.00 0.00 0.00 0.05 0.19 0.01 0.00 0.09 0.41 0.88 1.10 1.06 0.94 0.77 0.91 0.90 0.94 0.84 0.93 0.95 0.89 0.86 0.76 0.83 0.92 0.94 0.84 0.94 0.90 0.76 0.73 0.63 0.73 0.64 0.40 0.24 0.01 0.00 0.00 0.00 0.00 0.00 0.00 0.00 0.01 0.08 0.39 0.55 0.88 0.96 0.72 0.58 0.58 0.42 0.23 0.16 0.46 0.62 0.54 0.66 0.67 0.64 0.45 0.46 0.32 0.16 0.12 0.10 0.06

The mean density of states of polymorph F4 at 900 K, per eV and atom, every 0.2 eV from -8 eV, with each ordering's valence top or Fermi level at 0:
0.00 0.00 0.00 0.00 0.00 0.00 0.00 0.00 0.10 0.14 0.01 0.00 0.12 0.28 0.73 1.04 1.00 0.99 0.92 0.98 0.90 0.91 0.85 0.93 0.86 0.82 0.79 0.74 0.82 0.94 0.96 0.94 0.98 0.98 0.85 0.87 0.76 0.63 0.46 0.47 0.21 0.01 0.00 0.00 0.00 0.00 0.00 0.00 0.00 0.00 0.09 0.37 0.59 0.75 0.87 0.75 0.59 0.55 0.42 0.30 0.33 0.55 0.56 0.56 0.58 0.57 0.57 0.47 0.39 0.33 0.28 0.20 0.18 0.09

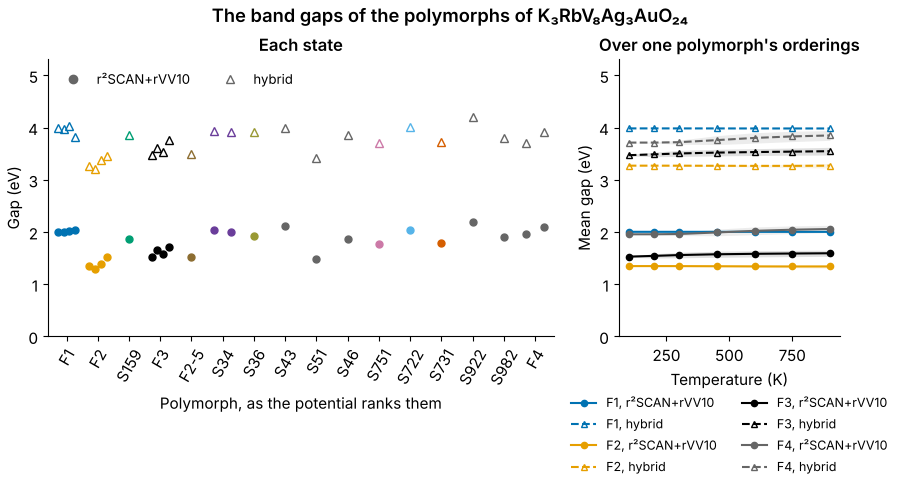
Left, the gaps of each polymorph's states that have DFT, with the hybrid's as triangles; in r²SCAN+rVV10 F1 has 2.00 to 2.04 eV, counting the cell that began quasirandom. Right, each polymorph with shared sites averaged over its own static orderings alone, with their spread shaded. In r²SCAN+rVV10 F1 has 2.00 eV at 300 K and 2.00 at 900 K; F2 has 1.35 eV at 300 K and 1.34 at 900 K; F3 has 1.56 eV at 300 K and 1.59 at 900 K; F4 has 1.96 eV at 300 K and 2.06 at 900 K.

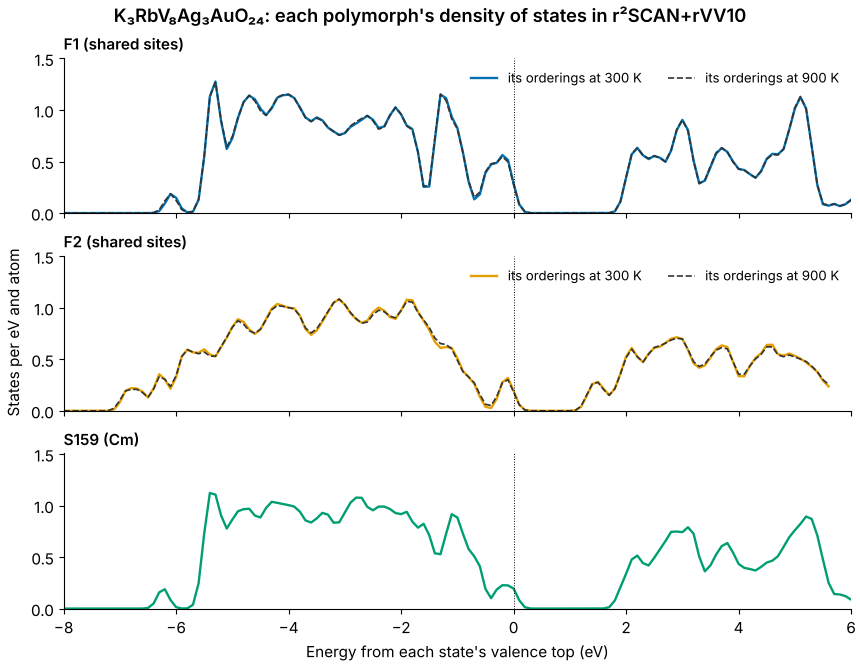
The density of states of F1, F2 and S159, the lowest 3 polymorphs in the potential at 300 K that have DFT. F1 and F2 are each averaged over its own static orderings, as weighted at 300 and 900 K. Each state's valence top is put at 0, and each is smeared by 0.1 eV.
